# Thermal expansion and heat capacity: Na3Li3In3Ga3Cu4C4, polymorph S1

The nominal charges in Na3Li3In3Ga3Cu4C4 are Na +1, Li +1, In +1, Ga +1, Cu +1 and C -4.

The phonons here are calculated in the learned interatomic potential that was used for the structure search.

A harmonic crystal doesn't expand. A real one does because its frequencies change with strain, so that straining it can lower the phonons' free energy at the cost of some elastic energy. Two routes are taken. The first expands to first order about the static structure, which gives every direction. The second finds the least of the free energy over several volumes, which also gives the bulk modulus against temperature, but it keeps the static shape of the cell at each volume. Neither includes the change of frequency that the phonons' own amplitudes bring.

## Polymorph S1

The structure (P1, 60 atoms) was taken from DFT and relaxed again in the learned potential, since phonons need a structure at rest in the forces that are used. Its volume went from 16.710 to 16.919 Å³ per atom, a change of 1.3%, and the furthest that an atom moved within the cell was 0.160 Å. The conventional cell is then a = 6.330, b = 9.357 and c = 17.656 Å, with α = 92.2°, β = 97.3° and γ = 101.3°.

The force constants come from moving each of the 60 atoms of the primitive cell by ±0.02 Å along three axes, in a supercell of 2520 atoms whose shortest repeat is 36.7 Å. On a mesh of 10×8×4 wave vectors, which avoids Γ, the frequencies reach 56.66 THz and average 7.04 THz. The lowest is 0.23 THz, so none is imaginary.

The mesh's modes are spread as follows, per atom of the crystal. Each mode is divided among the elements by their shares of its kinetic energy.

| Frequency (THz) | All | Li | C | Na | Cu | Ga | In |
| --- | --- | --- | --- | --- | --- | --- | --- |
| 0.00 to 1.89 | 0.2999 | 0.0047 | 0.0103 | 0.0170 | 0.0646 | 0.0724 | 0.1309 |
| 1.89 to 3.78 | 0.8081 | 0.0188 | 0.0421 | 0.1902 | 0.1808 | 0.1540 | 0.2223 |
| 3.78 to 5.67 | 0.7289 | 0.0467 | 0.0816 | 0.1749 | 0.2094 | 0.1287 | 0.0875 |
| 5.67 to 7.56 | 0.4569 | 0.0581 | 0.1330 | 0.0532 | 0.1240 | 0.0800 | 0.0086 |
| 7.56 to 9.44 | 0.2229 | 0.0343 | 0.1448 | 0.0072 | 0.0212 | 0.0148 | 0.0006 |
| 9.44 to 11.33 | 0.1643 | 0.1059 | 0.0540 | 0.0042 | 0.0000 | 0.0000 | 0.0001 |
| 11.33 to 13.22 | 0.1410 | 0.1171 | 0.0215 | 0.0024 | 0.0000 | 0.0000 | 0.0000 |
| 13.22 to 15.11 | 0.0780 | 0.0644 | 0.0128 | 0.0007 | 0.0000 | 0.0000 | 0.0001 |
| 54.78 to 56.66 | 0.1000 | 0.0000 | 0.1000 | 0.0000 | 0.0000 | 0.0000 | 0.0000 |

### Heat capacity and entropy

With x = hν/kT, a mode adds k·x²eˣ/(eˣ − 1)² to the heat capacity, k[x/(eˣ − 1) − ln(1 − e⁻ˣ)] to the entropy, and hν/2 + kT ln(1 − e⁻ˣ) to the free energy. These are averaged over the mesh, and given per atom. The mean square frequency is 143.53 THz², which corresponds to a Debye temperature of (h/k)·√(5⟨ν²⟩/3) = 742 K.

| T (K) | Free energy (meV) | Energy (meV) | Entropy (k) | Cv (k) | Cv (J/(g K)) |
| --- | --- | --- | --- | --- | --- |
| 0 | 43.70 | 43.70 | 0.0000 | 0.0000 | 0.0000 |
| 30 | 43.54 | 44.07 | 0.2070 | 0.4271 | 0.0751 |
| 40 | 43.29 | 44.55 | 0.3643 | 0.6796 | 0.1195 |
| 50 | 42.90 | 45.24 | 0.5426 | 0.9240 | 0.1625 |
| 75 | 41.22 | 47.81 | 1.0186 | 1.4321 | 0.2518 |
| 100 | 38.52 | 51.30 | 1.4833 | 1.7947 | 0.3156 |
| 125 | 34.86 | 55.46 | 1.9130 | 2.0513 | 0.3607 |
| 150 | 30.31 | 60.09 | 2.3042 | 2.2353 | 0.3931 |
| 200 | 18.87 | 70.28 | 2.9826 | 2.4692 | 0.4342 |
| 250 | 4.77 | 81.23 | 3.5492 | 2.6028 | 0.4577 |
| 300 | −11.59 | 92.63 | 4.0316 | 2.6851 | 0.4722 |
| 350 | −29.88 | 104.33 | 4.4498 | 2.7395 | 0.4817 |
| 400 | −49.87 | 116.22 | 4.8183 | 2.7780 | 0.4885 |
| 450 | −71.35 | 128.25 | 5.1473 | 2.8070 | 0.4936 |
| 500 | −94.18 | 140.40 | 5.4442 | 2.8299 | 0.4976 |
| 600 | −143.39 | 164.94 | 5.9634 | 2.8643 | 0.5037 |
| 700 | −196.74 | 189.74 | 6.4069 | 2.8893 | 0.5081 |
| 800 | −253.65 | 214.72 | 6.7940 | 2.9083 | 0.5114 |
| 900 | −313.70 | 239.85 | 7.1375 | 2.9231 | 0.5140 |
| 1000 | −376.56 | 265.09 | 7.4461 | 2.9347 | 0.5161 |

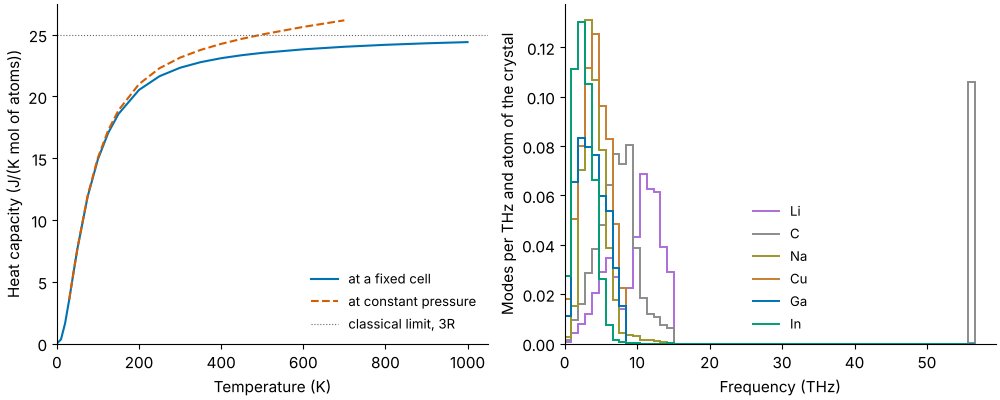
The lattice's heat capacity in S1 (left), and the density of the phonons from which it comes, divided among the elements by their shares of each mode's kinetic energy (right). The curve at constant pressure ends before the strain from warming passes 1.7% in the mean or 3% in one direction.

### Stiffness

The cell was strained by ±0.6% in each of the six Voigt directions, with shears as engineering strains, and its atoms were relaxed each time. x, y and z are the Cartesian axes in which the conventional cell's unit vectors are a = (1.000, 0.000, 0.000), b = (−0.196, 0.981, 0.000), c = (−0.126, −0.064, 0.990). Stresses are in GPa, and positive in tension.

| Strain | xx | yy | zz | yz | xz | xy | Energy (meV/atom) | Largest shift (Å) |
| --- | --- | --- | --- | --- | --- | --- | --- | --- |
| +xx | 0.485 | 0.206 | 0.171 | 0.004 | −0.007 | −0.003 | 0.156 | 0.022 |
| −xx | −0.503 | −0.209 | −0.179 | −0.002 | 0.009 | 0.007 | 0.159 | 0.021 |
| +yy | 0.204 | 0.445 | 0.166 | −0.006 | −0.008 | −0.015 | 0.141 | 0.024 |
| −yy | −0.212 | −0.447 | −0.175 | 0.008 | 0.010 | 0.017 | 0.142 | 0.028 |
| +zz | 0.171 | 0.169 | 0.369 | 0.006 | 0.001 | 0.012 | 0.117 | 0.025 |
| −zz | −0.177 | −0.173 | −0.396 | −0.009 | 0.000 | −0.008 | 0.125 | 0.019 |
| +yz | 0.002 | −0.008 | 0.006 | 0.117 | 0.006 | 0.002 | 0.038 | 0.015 |
| −yz | −0.003 | 0.006 | −0.009 | −0.120 | −0.005 | 0.000 | 0.038 | 0.014 |
| +xz | −0.009 | −0.009 | −0.002 | 0.005 | 0.108 | −0.005 | 0.035 | 0.017 |
| −xz | 0.007 | 0.008 | −0.004 | −0.007 | −0.107 | 0.008 | 0.034 | 0.015 |
| +xy | −0.006 | −0.017 | 0.011 | 0.000 | −0.008 | 0.095 | 0.030 | 0.044 |
| −xy | 0.003 | 0.014 | −0.010 | −0.002 | 0.005 | −0.099 | 0.031 | 0.039 |

Each column of the stiffness is the difference between two such stresses over 0.012. So C₁₁ = (0.485 − (−0.503))/0.012 = 82.3 GPa. Making the matrix symmetric and giving it the relaxed structure's symmetry changes no entry by more than 0.1 GPa.

| C (GPa) | xx | yy | zz | yz | xz | xy |
| --- | --- | --- | --- | --- | --- | --- |
| xx | 82.3 | 34.6 | 29.1 | 0.5 | −1.3 | −0.8 |
| yy | 34.6 | 74.3 | 28.5 | −1.1 | −1.5 | −2.7 |
| zz | 29.1 | 28.5 | 63.8 | 1.3 | 0.2 | 1.7 |
| yz | 0.5 | −1.1 | 1.3 | 19.7 | 1.0 | 0.2 |
| xz | −1.3 | −1.5 | 0.2 | 1.0 | 18.0 | −1.1 |
| xy | −0.8 | −2.7 | 1.7 | 0.2 | −1.1 | 16.2 |

Its least eigenvalue is 15.2 GPa, so it resists every strain. Its inverse is the compliance S, and one over the sum of S's upper left nine entries is the static bulk modulus under even pressure, 44.1 GPa.

### Grüneisen parameters

The force constants were calculated again in each of the twelve strained cells. A mode with eigenvector e and angular frequency ω then has γᵢ = −⟨e|∂D/∂εᵢ|e⟩/(2ω²) = −∂ln ω/∂εᵢ, where D is the dynamical matrix, and its volume parameter is the mean of γ along x, y and z. The optical modes at Γ are these. Modes within 0.005 THz share their mean. No separate long-range electric term is added to the phonons, so the splitting of longitudinal from transverse optical modes is missing at Γ and rough near it.

| Mode | THz | Mostly | γ xx | γ yy | γ zz | γ volume |
| --- | --- | --- | --- | --- | --- | --- |
| 4 | 0.69 | In 61% | 10.42 | 9.53 | −4.51 | 5.15 |
| 5 | 0.80 | In 46% | 12.09 | 6.51 | −4.14 | 4.82 |
| 6 | 0.96 | In 35% | 6.64 | 0.80 | 0.65 | 2.70 |
| 7 | 1.06 | In 66% | 1.76 | −1.73 | 1.39 | 0.47 |
| 8 | 1.12 | In 45% | 2.18 | −0.23 | 0.24 | 0.73 |
| 9 | 1.16 | Ga 28% | 4.28 | 0.85 | 2.11 | 2.42 |
| 10 | 1.28 | In 27% | 2.91 | 0.08 | 1.14 | 1.37 |
| 11 | 1.34 | In 29% | 1.07 | 1.92 | 1.42 | 1.47 |
| 12 | 1.43 | In 50% | 3.43 | −0.12 | 2.44 | 1.92 |
| 13 | 1.50 | Ga 35% | 2.98 | 0.80 | 1.91 | 1.90 |
| 14 | 1.54 | In 36% | 1.73 | 1.51 | 1.80 | 1.68 |
| 15 | 1.61 | In 45% | 1.66 | 1.02 | 1.46 | 1.38 |
| 16 | 1.71 | In 43% | 1.66 | 2.70 | 2.04 | 2.13 |
| 17 | 1.77 | In 37% | 0.76 | 1.46 | 1.05 | 1.09 |
| 18 | 1.78 | In 58% | 1.55 | 1.10 | 1.71 | 1.45 |
| 19 | 1.89 | In 46% | 2.21 | 1.79 | 0.96 | 1.66 |
| 20 | 1.96 | In 40% | 1.62 | 2.04 | 1.40 | 1.69 |
| 21 | 1.98 | In 37% | 3.30 | 1.86 | 1.05 | 2.07 |
| 22 | 2.02 | In 41% | 2.07 | 2.99 | 1.02 | 2.03 |
| 23 | 2.07 | Cu 32% | 1.60 | 0.90 | 1.61 | 1.37 |
| 24 | 2.12 | In 39% | 2.56 | 1.30 | 2.27 | 2.04 |
| 25 | 2.19 | In 39% | 2.03 | 1.51 | 1.21 | 1.58 |
| 26 | 2.25 | In 33% | 1.95 | 1.96 | 1.58 | 1.83 |
| 27 | 2.28 | In 34% | 1.53 | 2.26 | 1.55 | 1.78 |
| 28 | 2.34 | In 31% | 1.65 | 2.62 | 1.26 | 1.84 |
| 29 | 2.37 | In 29% | 1.17 | 1.70 | 2.19 | 1.69 |
| 30 | 2.40 | Ga 30% | 1.74 | 1.19 | 1.25 | 1.40 |
| 31 | 2.44 | In 42% | 1.77 | 1.55 | 0.80 | 1.37 |
| 32 | 2.45 | In 25% | 1.55 | 1.81 | 1.56 | 1.64 |
| 33 | 2.45 | Cu 41% | 1.55 | 1.81 | 1.56 | 1.64 |
| 34 | 2.53 | In 60% | 1.42 | 2.71 | 1.12 | 1.75 |
| 35 | 2.61 | In 36% | 1.03 | 1.66 | 2.09 | 1.59 |
| 36 | 2.62 | In 40% | 0.72 | 0.45 | 1.62 | 0.93 |
| 37 | 2.66 | In 37% | 1.29 | 1.90 | 0.73 | 1.31 |
| 38 | 2.69 | In 37% | 1.71 | 1.47 | 1.20 | 1.46 |
| 39 | 2.72 | In 35% | 1.60 | 2.05 | 1.43 | 1.69 |
| 40 | 2.78 | Na 38% | 1.31 | 1.50 | 1.77 | 1.53 |
| 41 | 2.79 | Na 41% | 1.56 | 2.30 | 2.01 | 1.95 |
| 42 | 2.88 | Na 28% | 1.63 | 0.45 | 2.00 | 1.36 |
| 43 | 2.92 | In 33% | 1.55 | 2.08 | 1.02 | 1.55 |
| 44 | 2.93 | Na 26% | 1.09 | 2.17 | 1.52 | 1.60 |
| 45 | 2.96 | Ga 30% | 1.32 | 1.51 | 1.48 | 1.44 |
| 46 | 3.00 | Cu 29% | 1.86 | 0.97 | 1.09 | 1.30 |
| 47 | 3.03 | Ga 29% | 1.32 | 1.94 | 1.51 | 1.59 |
| 48 | 3.07 | Ga 30% | 1.57 | 1.11 | 1.20 | 1.29 |
| 49 | 3.10 | Na 53% | 3.02 | 1.76 | 1.83 | 2.20 |
| 50 | 3.12 | Cu 36% | 1.08 | 0.87 | 1.50 | 1.15 |
| 51 | 3.17 | Cu 30% | 2.33 | 1.91 | 0.66 | 1.63 |
| 52 | 3.22 | C 23% | 1.75 | 2.46 | 0.42 | 1.54 |
| 53 | 3.26 | Na 34% | 1.44 | 1.89 | 1.58 | 1.64 |
| 54 | 3.28 | Cu 30% | 1.55 | 1.21 | 1.13 | 1.30 |
| 55 | 3.34 | In 29% | 1.94 | 1.19 | 1.35 | 1.49 |
| 56 | 3.35 | Na 43% | 2.09 | 2.13 | 1.18 | 1.80 |
| 57 | 3.39 | Na 30% | 1.68 | 1.62 | 1.26 | 1.52 |
| 58 | 3.43 | Cu 45% | 1.73 | 1.60 | 1.34 | 1.56 |
| 59 | 3.47 | Cu 37% | 1.24 | 1.07 | 1.30 | 1.20 |
| 60 | 3.50 | Na 34% | 1.88 | 1.18 | 1.53 | 1.53 |
| 61 | 3.54 | Cu 38% | 1.61 | 1.29 | 1.38 | 1.42 |
| 62 | 3.58 | Na 27% | 1.48 | 1.63 | 1.32 | 1.48 |
| 63 | 3.64 | Cu 33% | 1.17 | 1.30 | 1.44 | 1.30 |
| 64 | 3.66 | Na 53% | 0.81 | 1.49 | 2.04 | 1.45 |
| 65 | 3.69 | Cu 28% | 1.28 | 1.15 | 1.44 | 1.29 |
| 66 | 3.75 | Na 27% | 1.30 | 1.75 | 1.61 | 1.55 |
| 67 | 3.78 | Cu 31% | 1.38 | 1.68 | 1.54 | 1.54 |
| 68 | 3.82 | Cu 38% | 1.38 | 1.71 | 1.47 | 1.52 |
| 69 | 3.84 | Na 63% | 2.03 | 1.02 | 1.99 | 1.68 |
| 70 | 3.89 | Cu 39% | 1.31 | 1.42 | 1.41 | 1.38 |
| 71 | 3.92 | Cu 32% | 1.53 | 1.78 | 1.27 | 1.53 |
| 72 | 3.95 | Na 43% | 1.29 | 1.52 | 2.05 | 1.62 |
| 73 | 3.98 | Na 32% | 0.96 | 1.94 | 1.54 | 1.48 |
| 74 | 4.03 | Na 40% | 1.02 | 2.39 | 1.24 | 1.55 |
| 75 | 4.09 | Na 29% | 1.25 | 1.31 | 1.18 | 1.25 |
| 76 | 4.10 | Cu 43% | 1.10 | 2.33 | 0.93 | 1.46 |
| 77 | 4.16 | Na 36% | 1.67 | 1.69 | 1.01 | 1.46 |
| 78 | 4.21 | Cu 37% | 1.28 | 1.92 | 1.42 | 1.54 |
| 79 | 4.31 | Cu 31% | 1.22 | 1.40 | 1.46 | 1.36 |
| 80 | 4.32 | Na 35% | 1.57 | 1.64 | 1.62 | 1.61 |
| 81 | 4.37 | Na 34% | 1.42 | 2.43 | 1.51 | 1.78 |
| 82 | 4.39 | Cu 45% | 1.49 | 2.17 | 1.13 | 1.60 |
| 83 | 4.42 | Cu 31% | 1.44 | 1.93 | 1.30 | 1.56 |
| 84 | 4.43 | Cu 38% | 1.39 | 1.61 | 1.33 | 1.44 |
| 85 | 4.50 | Cu 31% | 1.42 | 1.66 | 1.61 | 1.56 |
| 86 | 4.56 | Na 43% | 1.22 | 1.44 | 2.38 | 1.68 |
| 87 | 4.57 | Cu 34% | 1.21 | 1.41 | 1.68 | 1.43 |
| 88 | 4.61 | Na 30% | 1.51 | 1.52 | 2.03 | 1.69 |
| 89 | 4.63 | Cu 28% | 2.65 | 2.56 | 1.59 | 2.27 |
| 90 | 4.67 | Ga 35% | 1.71 | 1.65 | 1.25 | 1.54 |
| 91 | 4.71 | Na 39% | 1.40 | 1.39 | 1.86 | 1.55 |
| 92 | 4.78 | Cu 37% | 1.18 | 1.34 | 1.57 | 1.36 |
| 93 | 4.83 | Na 43% | 1.49 | 1.99 | 2.03 | 1.84 |
| 94 | 4.86 | Cu 24% | 1.61 | 1.89 | 1.98 | 1.83 |
| 95 | 4.88 | Cu 42% | 1.32 | 1.52 | 1.51 | 1.45 |
| 96 | 4.90 | Cu 39% | 2.11 | 1.12 | 1.26 | 1.50 |
| 97 | 4.98 | Na 30% | 2.03 | 1.61 | 2.26 | 1.97 |
| 98 | 5.00 | Cu 42% | 2.01 | 1.41 | 1.59 | 1.67 |
| 99 | 5.06 | Ga 27% | 1.93 | 1.72 | 1.68 | 1.78 |
| 100 | 5.12 | Na 39% | 1.68 | 1.55 | 2.13 | 1.79 |
| 101 | 5.17 | Cu 37% | 1.58 | 1.31 | 1.96 | 1.62 |
| 102 | 5.19 | Cu 50% | 1.55 | 1.55 | 1.19 | 1.43 |
| 103 | 5.25 | Na 26% | 1.51 | 1.61 | 1.77 | 1.63 |
| 104 | 5.30 | Na 40% | 1.62 | 1.44 | 1.95 | 1.67 |
| 105 | 5.33 | Na 33% | 1.22 | 1.90 | 1.88 | 1.67 |
| 106 | 5.35 | C 23% | 2.35 | 1.63 | 1.10 | 1.69 |
| 107 | 5.41 | Cu 41% | 1.49 | 1.48 | 1.17 | 1.38 |
| 108 | 5.46 | Cu 46% | 1.42 | 1.79 | 1.14 | 1.45 |
| 109 | 5.55 | Cu 50% | 1.33 | 1.62 | 1.02 | 1.32 |
| 110 | 5.63 | Cu 46% | 1.36 | 1.80 | 1.33 | 1.50 |
| 111 | 5.68 | Cu 38% | 1.47 | 1.93 | 1.37 | 1.59 |
| 112 | 5.69 | C 41% | 1.28 | 1.34 | 1.90 | 1.51 |
| 113 | 5.84 | C 47% | 1.40 | 1.08 | 2.86 | 1.78 |
| 114 | 5.85 | Cu 58% | 1.90 | 1.51 | 0.75 | 1.38 |
| 115 | 5.91 | Na 39% | 3.19 | 1.24 | 1.73 | 2.05 |
| 116 | 5.97 | Ga 54% | 1.17 | 0.57 | 0.84 | 0.86 |
| 117 | 6.04 | C 36% | 1.67 | 1.53 | 1.15 | 1.45 |
| 118 | 6.09 | Cu 28% | 1.55 | 1.08 | 1.52 | 1.38 |
| 119 | 6.10 | Na 22% | 1.62 | 2.01 | 1.59 | 1.74 |
| 120 | 6.23 | C 41% | 1.59 | 1.02 | 1.36 | 1.32 |
| 121 | 6.31 | Cu 49% | 1.65 | 1.36 | 1.07 | 1.36 |
| 122 | 6.34 | C 29% | 1.73 | 2.19 | 1.37 | 1.76 |
| 123 | 6.41 | C 58% | 1.44 | 1.49 | 1.75 | 1.56 |
| 124 | 6.49 | Cu 38% | 1.54 | 1.43 | 1.21 | 1.40 |
| 125 | 6.56 | Cu 60% | 1.43 | 1.71 | 0.93 | 1.35 |
| 126 | 6.62 | C 40% | 1.34 | 1.32 | 1.50 | 1.39 |
| 127 | 6.67 | C 41% | 1.22 | 1.54 | 1.46 | 1.41 |
| 128 | 6.77 | C 53% | 1.12 | 1.40 | 1.66 | 1.39 |
| 129 | 6.82 | Cu 78% | 2.58 | 1.34 | 0.53 | 1.48 |
| 130 | 6.83 | C 31% | 1.98 | 1.08 | 1.16 | 1.41 |
| 131 | 6.89 | Ga 31% | 1.42 | 1.29 | 1.06 | 1.26 |
| 132 | 6.98 | C 54% | 1.63 | 1.35 | 1.44 | 1.47 |
| 133 | 7.01 | Li 43% | 1.41 | 1.14 | 1.40 | 1.32 |
| 134 | 7.06 | C 71% | 1.29 | 1.50 | 2.18 | 1.66 |
| 135 | 7.31 | Cu 57% | 2.52 | 1.29 | 0.49 | 1.43 |
| 136 | 7.33 | C 70% | 1.44 | 1.86 | 0.93 | 1.41 |
| 137 | 7.58 | Cu 57% | 1.00 | 2.47 | 0.68 | 1.38 |
| 138 | 7.60 | C 71% | 1.33 | 1.60 | 1.60 | 1.51 |
| 139 | 7.75 | C 39% | 1.38 | 1.39 | 0.70 | 1.16 |
| 140 | 7.77 | Cu 36% | 1.47 | 1.46 | 0.67 | 1.20 |
| 141 | 7.83 | C 75% | 1.22 | 0.93 | 1.31 | 1.15 |
| 142 | 8.00 | Cu 51% | 2.08 | 1.50 | 0.55 | 1.37 |
| 143 | 8.10 | C 79% | 1.14 | 0.95 | 1.27 | 1.12 |
| 144 | 8.24 | C 87% | 1.31 | 1.46 | 1.42 | 1.40 |
| 145 | 8.26 | C 74% | 1.36 | 1.89 | 2.01 | 1.75 |
| 146 | 8.47 | C 81% | 0.94 | 1.24 | 1.45 | 1.21 |
| 147 | 8.89 | C 84% | 0.98 | 1.03 | 1.66 | 1.22 |
| 148 | 8.91 | C 57% | 0.93 | 1.34 | 1.15 | 1.14 |
| 149 | 9.08 | C 78% | 1.17 | 1.30 | 1.53 | 1.33 |
| 150 | 9.16 | C 74% | 0.86 | 1.24 | 1.19 | 1.10 |
| 151 | 9.36 | C 76% | 1.14 | 1.27 | 1.22 | 1.21 |
| 152 | 9.48 | C 64% | 1.38 | 1.39 | 1.59 | 1.45 |
| 153 | 9.64 | C 59% | 1.40 | 1.51 | 1.63 | 1.51 |
| 154 | 9.82 | Li 69% | 1.77 | 2.03 | 1.82 | 1.87 |
| 155 | 10.10 | Li 63% | 1.76 | 1.34 | 1.68 | 1.60 |
| 156 | 10.26 | Li 58% | 1.17 | 1.28 | 1.63 | 1.36 |
| 157 | 10.58 | Li 81% | 1.39 | 1.50 | 1.48 | 1.46 |
| 158 | 10.59 | Li 77% | 1.81 | 1.70 | 1.57 | 1.69 |
| 159 | 10.79 | Li 71% | 1.30 | 1.29 | 1.70 | 1.43 |
| 160 | 10.95 | Li 80% | 1.28 | 1.33 | 1.53 | 1.38 |
| 161 | 11.00 | Li 83% | 0.98 | 1.54 | 1.92 | 1.48 |
| 162 | 11.34 | Li 77% | 1.56 | 1.20 | 1.57 | 1.44 |
| 163 | 11.70 | Li 85% | 1.15 | 1.03 | 1.31 | 1.17 |
| 164 | 12.02 | Li 84% | 1.61 | 1.30 | 1.68 | 1.53 |
| 165 | 12.17 | Li 88% | 1.22 | 1.48 | 1.58 | 1.43 |
| 166 | 12.37 | Li 84% | 1.20 | 1.27 | 1.62 | 1.37 |
| 167 | 12.44 | Li 81% | 1.24 | 1.31 | 1.24 | 1.27 |
| 168 | 12.69 | Li 85% | 1.65 | 1.30 | 1.37 | 1.44 |
| 169 | 12.89 | Li 83% | 1.16 | 1.61 | 1.21 | 1.33 |
| 170 | 13.30 | Li 81% | 1.44 | 1.38 | 2.11 | 1.64 |
| 171 | 13.63 | Li 83% | 1.05 | 1.17 | 1.28 | 1.17 |
| 172 | 13.90 | Li 83% | 0.88 | 0.85 | 1.28 | 1.01 |
| 173 | 14.64 | Li 83% | 1.41 | 1.24 | 1.47 | 1.37 |
| 174 | 14.69 | Li 81% | 1.37 | 1.31 | 1.85 | 1.51 |
| 175 | 55.88 | C 100% | 0.18 | 0.15 | 0.08 | 0.14 |
| 176 | 55.95 | C 100% | 0.13 | 0.13 | 0.07 | 0.11 |
| 177 | 56.39 | C 100% | 0.14 | 0.16 | 0.11 | 0.13 |
| 178 | 56.56 | C 100% | 0.19 | 0.08 | 0.16 | 0.14 |
| 179 | 56.59 | C 100% | 0.14 | 0.11 | 0.19 | 0.14 |
| 180 | 56.66 | C 100% | 0.15 | 0.10 | 0.15 | 0.13 |

Over the whole mesh, with the branches numbered by frequency at each wave vector:

| Branch | Range (THz) | Mean γ | Its standard deviation | Heat capacity at 300 K (k) | Mostly |
| --- | --- | --- | --- | --- | --- |
| 1 | 0.23 to 0.61 | 8.19 | 5.16 | 0.999 | In 42% |
| 2 | 0.24 to 0.80 | 3.78 | 1.79 | 0.999 | In 48% |
| 3 | 0.44 to 1.06 | 1.95 | 1.11 | 0.998 | In 43% |
| 4 | 0.67 to 1.12 | 1.96 | 1.41 | 0.998 | In 50% |
| 5 | 0.79 to 1.22 | 2.05 | 0.83 | 0.998 | In 44% |
| 6 | 0.91 to 1.27 | 2.11 | 0.68 | 0.997 | In 44% |
| 7 | 0.98 to 1.36 | 1.52 | 0.50 | 0.997 | In 45% |
| 8 | 1.02 to 1.43 | 1.35 | 0.39 | 0.997 | In 44% |
| 9 | 1.14 to 1.48 | 1.46 | 0.34 | 0.996 | In 40% |
| 10 | 1.26 to 1.52 | 1.46 | 0.37 | 0.996 | In 40% |
| 11 | 1.34 to 1.59 | 1.61 | 0.26 | 0.995 | In 41% |
| 12 | 1.42 to 1.65 | 1.56 | 0.27 | 0.995 | In 47% |
| 13 | 1.48 to 1.68 | 1.56 | 0.20 | 0.995 | In 46% |
| 14 | 1.54 to 1.76 | 1.54 | 0.18 | 0.994 | In 46% |
| 15 | 1.60 to 1.82 | 1.62 | 0.26 | 0.994 | In 46% |
| 16 | 1.67 to 1.84 | 1.64 | 0.28 | 0.993 | In 43% |
| 17 | 1.73 to 1.89 | 1.61 | 0.27 | 0.993 | In 38% |
| 18 | 1.77 to 1.93 | 1.66 | 0.30 | 0.993 | In 39% |
| 19 | 1.85 to 1.99 | 1.57 | 0.24 | 0.992 | In 44% |
| 20 | 1.88 to 2.05 | 1.55 | 0.37 | 0.992 | In 43% |
| 21 | 1.94 to 2.11 | 1.52 | 0.29 | 0.991 | In 40% |
| 22 | 1.99 to 2.13 | 1.50 | 0.28 | 0.991 | In 36% |
| 23 | 2.04 to 2.19 | 1.48 | 0.31 | 0.990 | In 36% |
| 24 | 2.09 to 2.24 | 1.44 | 0.30 | 0.990 | In 38% |
| 25 | 2.12 to 2.29 | 1.46 | 0.25 | 0.990 | In 37% |
| 26 | 2.17 to 2.32 | 1.43 | 0.22 | 0.989 | In 35% |
| 27 | 2.22 to 2.38 | 1.49 | 0.26 | 0.989 | In 33% |
| 28 | 2.26 to 2.42 | 1.52 | 0.25 | 0.988 | In 31% |
| 29 | 2.32 to 2.46 | 1.45 | 0.19 | 0.988 | In 33% |
| 30 | 2.37 to 2.50 | 1.63 | 0.28 | 0.988 | In 30% |
| 31 | 2.41 to 2.55 | 1.64 | 0.26 | 0.987 | In 31% |
| 32 | 2.44 to 2.59 | 1.63 | 0.21 | 0.987 | In 30% |
| 33 | 2.48 to 2.63 | 1.61 | 0.18 | 0.986 | In 30% |
| 34 | 2.51 to 2.67 | 1.54 | 0.17 | 0.986 | In 33% |
| 35 | 2.57 to 2.70 | 1.52 | 0.18 | 0.985 | In 32% |
| 36 | 2.59 to 2.73 | 1.47 | 0.15 | 0.985 | In 33% |
| 37 | 2.63 to 2.76 | 1.44 | 0.14 | 0.985 | In 31% |
| 38 | 2.66 to 2.80 | 1.47 | 0.17 | 0.984 | In 29% |
| 39 | 2.69 to 2.83 | 1.42 | 0.14 | 0.984 | In 27% |
| 40 | 2.73 to 2.87 | 1.50 | 0.18 | 0.983 | In 27% |
| 41 | 2.77 to 2.90 | 1.51 | 0.18 | 0.983 | Na 27% |
| 42 | 2.80 to 2.96 | 1.51 | 0.13 | 0.982 | Na 27% |
| 43 | 2.87 to 2.99 | 1.51 | 0.15 | 0.982 | In 26% |
| 44 | 2.90 to 3.02 | 1.52 | 0.15 | 0.981 | Na 25% |
| 45 | 2.92 to 3.05 | 1.52 | 0.18 | 0.981 | Na 27% |
| 46 | 2.99 to 3.09 | 1.50 | 0.14 | 0.981 | Na 28% |
| 47 | 3.02 to 3.11 | 1.51 | 0.15 | 0.980 | Na 28% |
| 48 | 3.06 to 3.15 | 1.55 | 0.11 | 0.980 | Na 27% |
| 49 | 3.09 to 3.19 | 1.63 | 0.16 | 0.979 | Na 32% |
| 50 | 3.12 to 3.23 | 1.58 | 0.17 | 0.979 | Na 31% |
| 51 | 3.15 to 3.26 | 1.59 | 0.16 | 0.978 | Na 33% |
| 52 | 3.20 to 3.30 | 1.53 | 0.12 | 0.978 | Na 29% |
| 53 | 3.22 to 3.33 | 1.46 | 0.15 | 0.977 | Na 27% |
| 54 | 3.26 to 3.37 | 1.44 | 0.14 | 0.977 | In 27% |
| 55 | 3.29 to 3.41 | 1.48 | 0.10 | 0.976 | Cu 26% |
| 56 | 3.32 to 3.44 | 1.50 | 0.15 | 0.976 | Na 26% |
| 57 | 3.35 to 3.47 | 1.45 | 0.14 | 0.975 | Cu 26% |
| 58 | 3.40 to 3.50 | 1.47 | 0.13 | 0.975 | Cu 28% |
| 59 | 3.43 to 3.53 | 1.46 | 0.10 | 0.974 | Cu 27% |
| 60 | 3.48 to 3.56 | 1.48 | 0.11 | 0.974 | Na 27% |
| 61 | 3.53 to 3.60 | 1.49 | 0.12 | 0.973 | Na 30% |
| 62 | 3.57 to 3.64 | 1.49 | 0.11 | 0.973 | Na 31% |
| 63 | 3.60 to 3.69 | 1.49 | 0.11 | 0.972 | Na 32% |
| 64 | 3.64 to 3.72 | 1.47 | 0.11 | 0.972 | Na 35% |
| 65 | 3.67 to 3.76 | 1.46 | 0.12 | 0.971 | Na 30% |
| 66 | 3.70 to 3.79 | 1.45 | 0.13 | 0.971 | Cu 28% |
| 67 | 3.75 to 3.82 | 1.52 | 0.12 | 0.970 | Na 29% |
| 68 | 3.77 to 3.86 | 1.52 | 0.12 | 0.970 | Na 30% |
| 69 | 3.82 to 3.90 | 1.55 | 0.11 | 0.969 | Na 29% |
| 70 | 3.85 to 3.92 | 1.55 | 0.14 | 0.968 | Cu 30% |
| 71 | 3.88 to 3.96 | 1.52 | 0.12 | 0.968 | Cu 30% |
| 72 | 3.93 to 3.99 | 1.54 | 0.12 | 0.967 | Cu 29% |
| 73 | 3.97 to 4.03 | 1.60 | 0.12 | 0.967 | Na 30% |
| 74 | 4.01 to 4.06 | 1.54 | 0.09 | 0.966 | Cu 27% |
| 75 | 4.05 to 4.11 | 1.53 | 0.10 | 0.965 | Cu 28% |
| 76 | 4.08 to 4.14 | 1.54 | 0.11 | 0.965 | Cu 32% |
| 77 | 4.11 to 4.19 | 1.52 | 0.10 | 0.964 | Cu 31% |
| 78 | 4.16 to 4.23 | 1.52 | 0.11 | 0.963 | Cu 31% |
| 79 | 4.18 to 4.30 | 1.52 | 0.11 | 0.963 | Cu 30% |
| 80 | 4.22 to 4.36 | 1.53 | 0.11 | 0.962 | Cu 32% |
| 81 | 4.28 to 4.37 | 1.54 | 0.11 | 0.961 | Cu 31% |
| 82 | 4.30 to 4.40 | 1.54 | 0.12 | 0.961 | Cu 32% |
| 83 | 4.34 to 4.43 | 1.49 | 0.09 | 0.960 | Cu 32% |
| 84 | 4.38 to 4.47 | 1.53 | 0.11 | 0.959 | Cu 29% |
| 85 | 4.42 to 4.51 | 1.52 | 0.11 | 0.959 | Cu 31% |
| 86 | 4.46 to 4.56 | 1.53 | 0.13 | 0.958 | Cu 28% |
| 87 | 4.49 to 4.59 | 1.52 | 0.12 | 0.957 | Cu 29% |
| 88 | 4.54 to 4.64 | 1.58 | 0.14 | 0.956 | Cu 26% |
| 89 | 4.58 to 4.66 | 1.57 | 0.12 | 0.956 | Cu 27% |
| 90 | 4.61 to 4.70 | 1.62 | 0.13 | 0.955 | Na 27% |
| 91 | 4.67 to 4.73 | 1.63 | 0.14 | 0.954 | Na 28% |
| 92 | 4.70 to 4.78 | 1.63 | 0.16 | 0.953 | Na 30% |
| 93 | 4.75 to 4.83 | 1.64 | 0.16 | 0.953 | Na 28% |
| 94 | 4.79 to 4.87 | 1.65 | 0.16 | 0.952 | Cu 28% |
| 95 | 4.82 to 4.91 | 1.66 | 0.14 | 0.951 | Na 27% |
| 96 | 4.89 to 4.96 | 1.70 | 0.16 | 0.950 | Na 26% |
| 97 | 4.93 to 5.00 | 1.69 | 0.13 | 0.949 | Cu 27% |
| 98 | 4.97 to 5.05 | 1.71 | 0.16 | 0.948 | Cu 27% |
| 99 | 5.03 to 5.12 | 1.63 | 0.17 | 0.947 | Cu 31% |
| 100 | 5.08 to 5.15 | 1.66 | 0.16 | 0.946 | Na 29% |
| 101 | 5.13 to 5.20 | 1.71 | 0.17 | 0.945 | Na 30% |
| 102 | 5.17 to 5.25 | 1.70 | 0.17 | 0.944 | Na 27% |
| 103 | 5.20 to 5.30 | 1.66 | 0.16 | 0.943 | Cu 28% |
| 104 | 5.25 to 5.36 | 1.61 | 0.14 | 0.942 | Cu 25% |
| 105 | 5.30 to 5.39 | 1.66 | 0.13 | 0.941 | Cu 25% |
| 106 | 5.34 to 5.45 | 1.62 | 0.14 | 0.940 | Cu 32% |
| 107 | 5.39 to 5.51 | 1.58 | 0.16 | 0.939 | Cu 32% |
| 108 | 5.46 to 5.55 | 1.49 | 0.14 | 0.938 | Cu 37% |
| 109 | 5.53 to 5.61 | 1.51 | 0.17 | 0.937 | Cu 36% |
| 110 | 5.58 to 5.69 | 1.56 | 0.12 | 0.935 | Cu 34% |
| 111 | 5.62 to 5.73 | 1.56 | 0.11 | 0.934 | Cu 31% |
| 112 | 5.67 to 5.83 | 1.52 | 0.15 | 0.933 | Cu 32% |
| 113 | 5.72 to 5.87 | 1.59 | 0.14 | 0.931 | C 32% |
| 114 | 5.74 to 5.91 | 1.57 | 0.19 | 0.930 | Cu 26% |
| 115 | 5.86 to 5.98 | 1.43 | 0.23 | 0.929 | Cu 31% |
| 116 | 5.91 to 6.01 | 1.26 | 0.21 | 0.927 | Ga 32% |
| 117 | 5.96 to 6.06 | 1.38 | 0.19 | 0.926 | Cu 26% |
| 118 | 6.00 to 6.13 | 1.46 | 0.20 | 0.925 | Cu 27% |
| 119 | 6.03 to 6.20 | 1.48 | 0.15 | 0.924 | Cu 26% |
| 120 | 6.09 to 6.27 | 1.43 | 0.12 | 0.922 | Cu 33% |
| 121 | 6.18 to 6.29 | 1.40 | 0.11 | 0.921 | Cu 37% |
| 122 | 6.25 to 6.36 | 1.47 | 0.10 | 0.920 | Cu 32% |
| 123 | 6.30 to 6.45 | 1.50 | 0.11 | 0.918 | C 27% |
| 124 | 6.33 to 6.51 | 1.45 | 0.10 | 0.916 | Cu 36% |
| 125 | 6.38 to 6.57 | 1.42 | 0.08 | 0.915 | Cu 42% |
| 126 | 6.49 to 6.64 | 1.43 | 0.06 | 0.913 | C 32% |
| 127 | 6.58 to 6.67 | 1.45 | 0.05 | 0.911 | Cu 31% |
| 128 | 6.65 to 6.77 | 1.46 | 0.07 | 0.909 | C 37% |
| 129 | 6.70 to 6.83 | 1.43 | 0.07 | 0.908 | Cu 34% |
| 130 | 6.75 to 6.90 | 1.45 | 0.07 | 0.906 | C 45% |
| 131 | 6.89 to 7.01 | 1.42 | 0.08 | 0.904 | C 46% |
| 132 | 6.93 to 7.06 | 1.39 | 0.08 | 0.902 | C 33% |
| 133 | 7.00 to 7.10 | 1.45 | 0.11 | 0.900 | C 49% |
| 134 | 7.06 to 7.17 | 1.46 | 0.10 | 0.899 | C 54% |
| 135 | 7.16 to 7.30 | 1.49 | 0.12 | 0.896 | C 45% |
| 136 | 7.21 to 7.39 | 1.43 | 0.10 | 0.894 | Cu 41% |
| 137 | 7.39 to 7.58 | 1.30 | 0.09 | 0.889 | Cu 44% |
| 138 | 7.40 to 7.62 | 1.36 | 0.08 | 0.888 | C 51% |
| 139 | 7.57 to 7.74 | 1.43 | 0.09 | 0.884 | Cu 55% |
| 140 | 7.61 to 7.86 | 1.35 | 0.08 | 0.881 | C 71% |
| 141 | 7.86 to 8.04 | 1.31 | 0.10 | 0.875 | C 77% |
| 142 | 8.01 to 8.17 | 1.37 | 0.13 | 0.872 | C 62% |
| 143 | 8.06 to 8.29 | 1.36 | 0.08 | 0.869 | C 36% |
| 144 | 8.16 to 8.31 | 1.33 | 0.13 | 0.867 | C 65% |
| 145 | 8.27 to 8.62 | 1.28 | 0.15 | 0.863 | C 81% |
| 146 | 8.48 to 8.73 | 1.33 | 0.11 | 0.855 | C 79% |
| 147 | 8.69 to 8.92 | 1.32 | 0.11 | 0.850 | C 75% |
| 148 | 8.90 to 8.99 | 1.27 | 0.06 | 0.845 | C 70% |
| 149 | 9.03 to 9.09 | 1.33 | 0.03 | 0.842 | C 74% |
| 150 | 9.09 to 9.19 | 1.25 | 0.12 | 0.839 | C 77% |
| 151 | 9.24 to 9.36 | 1.22 | 0.03 | 0.834 | C 78% |
| 152 | 9.48 to 9.51 | 1.40 | 0.03 | 0.828 | C 71% |
| 153 | 9.63 to 9.86 | 1.49 | 0.07 | 0.819 | C 58% |
| 154 | 9.82 to 10.16 | 1.67 | 0.09 | 0.812 | Li 64% |
| 155 | 10.09 to 10.32 | 1.56 | 0.10 | 0.805 | Li 68% |
| 156 | 10.21 to 10.44 | 1.54 | 0.12 | 0.801 | Li 68% |
| 157 | 10.39 to 10.59 | 1.57 | 0.10 | 0.795 | Li 74% |
| 158 | 10.61 to 10.79 | 1.48 | 0.09 | 0.788 | Li 76% |
| 159 | 10.72 to 10.93 | 1.42 | 0.06 | 0.783 | Li 77% |
| 160 | 10.94 to 11.25 | 1.37 | 0.07 | 0.776 | Li 80% |
| 161 | 11.02 to 11.38 | 1.46 | 0.05 | 0.769 | Li 82% |
| 162 | 11.32 to 11.58 | 1.43 | 0.12 | 0.762 | Li 81% |
| 163 | 11.59 to 11.86 | 1.25 | 0.09 | 0.751 | Li 83% |
| 164 | 11.83 to 12.04 | 1.33 | 0.15 | 0.744 | Li 79% |
| 165 | 12.11 to 12.24 | 1.40 | 0.06 | 0.737 | Li 85% |
| 166 | 12.24 to 12.39 | 1.34 | 0.12 | 0.731 | Li 84% |
| 167 | 12.42 to 12.61 | 1.38 | 0.12 | 0.724 | Li 84% |
| 168 | 12.59 to 12.70 | 1.46 | 0.05 | 0.719 | Li 83% |
| 169 | 12.76 to 12.93 | 1.32 | 0.04 | 0.711 | Li 83% |
| 170 | 13.18 to 13.41 | 1.32 | 0.15 | 0.696 | Li 84% |
| 171 | 13.44 to 13.67 | 1.32 | 0.11 | 0.686 | Li 84% |
| 172 | 13.82 to 13.93 | 1.10 | 0.03 | 0.674 | Li 82% |
| 173 | 14.51 to 14.64 | 1.45 | 0.03 | 0.648 | Li 83% |
| 174 | 14.63 to 14.81 | 1.48 | 0.04 | 0.643 | Li 81% |
| 175 | 55.88 to 55.88 | 0.14 | 0.00 | 0.010 | C 100% |
| 176 | 55.95 to 55.95 | 0.11 | 0.00 | 0.010 | C 100% |
| 177 | 56.39 to 56.40 | 0.13 | 0.00 | 0.010 | C 100% |
| 178 | 56.56 to 56.56 | 0.14 | 0.00 | 0.010 | C 100% |
| 179 | 56.58 to 56.59 | 0.14 | 0.00 | 0.010 | C 100% |
| 180 | 56.65 to 56.66 | 0.13 | 0.00 | 0.010 | C 100% |

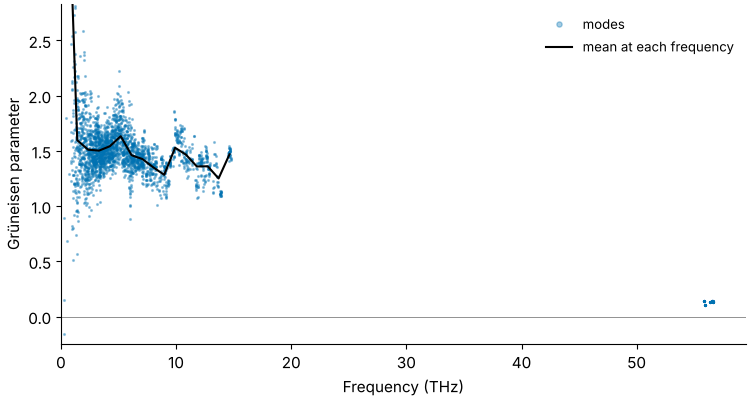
The volume Grüneisen parameters of 2,500 modes of S1 picked at random from the mesh, of which 22 lie outside the plot. A positive one softens as the crystal swells. Modes with a negative one hold 0.0% of the heat capacity at 300 K.

### Expansion to first order

Warming at a fixed cell builds up a thermal pressure, positive in compression, whose slope with temperature is Σ c·γᵢ/V over the modes, where c is a mode's heat capacity. Letting the cell yield turns that into α = S·Σ c·γ/V. At 300 K, Cv = 2.6851 k per atom and V = 16.919 Å³ per atom, so Cv/V = 2.1911 MPa/K.

| Direction | γ, weighted by heat capacity | Thermal pressure's slope (MPa/K) | α (10⁻⁶/K) |
| --- | --- | --- | --- |
| xx | 1.760 | 3.857 | 28.23 |
| yy | 1.627 | 3.566 | 27.22 |
| zz | 1.308 | 2.866 | 19.78 |
| yz | 0.134 | 0.293 | 14.66 |
| xz | −0.042 | −0.091 | −2.17 |
| xy | −0.073 | −0.161 | −6.45 |

The first three add up to a volume coefficient of 75.2×10⁻⁶/K, and the shears are engineering strains. The tensor's principal values are 15.2, 26.3, 33.7×10⁻⁶/K. Zero-point motion alone swells the static cell by 1.04% in volume. The heat capacity at constant pressure adds T·V·α·C·α, which is 0.0986 k per atom at 300 K.

| T (K) | γ = αBV/Cv | α along a (10⁻⁶/K) | along b | along c | α volume | Volume over the static one (%) | Cp (J/(K mol of atoms)) |
| --- | --- | --- | --- | --- | --- | --- | --- |
| 30 | 1.675 | 11.11 | 7.44 | −4.57 | 13.23 | 1.053 | 3.556 |
| 40 | 1.616 | 13.43 | 10.19 | −2.35 | 20.31 | 1.070 | 5.662 |
| 50 | 1.589 | 15.45 | 12.71 | 0.05 | 27.16 | 1.094 | 7.706 |
| 75 | 1.559 | 19.43 | 17.65 | 5.29 | 41.29 | 1.180 | 11.977 |
| 100 | 1.544 | 22.13 | 20.98 | 9.14 | 51.25 | 1.297 | 15.058 |
| 125 | 1.535 | 23.98 | 23.25 | 11.95 | 58.23 | 1.434 | 17.269 |
| 150 | 1.529 | 25.26 | 24.82 | 14.01 | 63.20 | 1.586 | 18.883 |
| 200 | 1.522 | 26.83 | 26.77 | 16.70 | 69.49 | 1.919 | 21.002 |
| 250 | 1.518 | 27.70 | 27.85 | 18.27 | 73.06 | 2.276 | 22.288 |
| 300 | 1.515 | 28.23 | 28.50 | 19.25 | 75.24 | 2.648 | 23.145 |
| 350 | 1.513 | 28.57 | 28.92 | 19.88 | 76.65 | 3.028 | 23.767 |
| 400 | 1.510 | 28.80 | 29.20 | 20.32 | 77.61 | 3.413 | 24.256 |
| 450 | 1.508 | 28.96 | 29.40 | 20.63 | 78.30 | 3.803 | 24.663 |
| 500 | 1.506 | 29.08 | 29.55 | 20.86 | 78.80 | 4.196 | 25.018 |
| 600 | 1.500 | 29.25 | 29.74 | 21.17 | 79.48 | 4.988 | 25.631 |
| 700 | 1.495 | 29.35 | 29.86 | 21.37 | 79.91 | 5.785 | 26.162 |

Under 30 K the mesh is too coarse for the few modes that count. By 800 K the strain from warming has passed 1.7% in the mean or 3% in one direction, and a theory of first order gives no value.

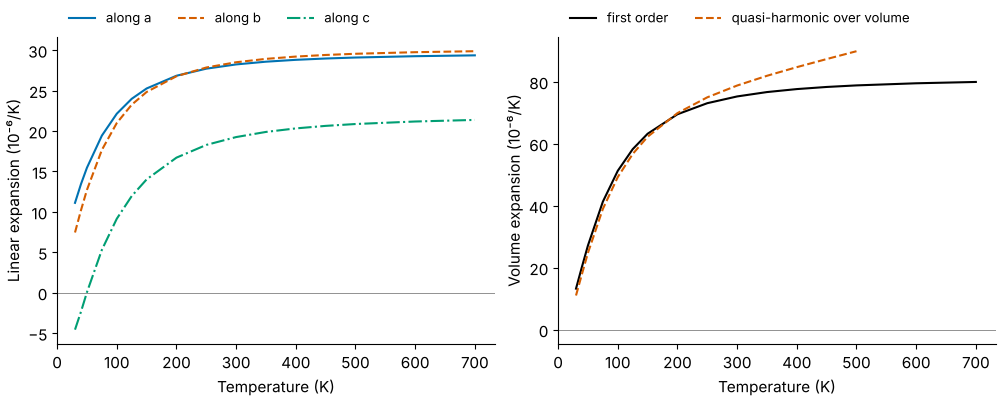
The coefficients of thermal expansion of S1, along the conventional cell's axes to first order (left) and of its volume (right). The first-order curves end before the strain from warming passes 1.7% in the mean or 3% in one direction. The quasi-harmonic curve ends where its least free energy leaves the volumes in the fit, or at 1,000 K.

### The quasi-harmonic approximation over volume

At each of these volumes the cell's shape and the atoms were relaxed in the static potential, and the phonons were calculated again. Energies are in meV per atom, the static one being measured from the static minimum.

| Change (%) | Volume (Å³/atom) | Static energy | Static pressure (GPa) | Lowest mode (THz) | Mean (THz) | Phonons' free energy at 0 K | 300 K | 600 K | 900 K | In the fit |
| --- | --- | --- | --- | --- | --- | --- | --- | --- | --- | --- |
| −3.5 | 16.327 | 3.05 | 1.699 | 0.23 | 7.321 | 45.42 | −7.48 | −135.71 | −302.34 | yes |
| −2.0 | 16.581 | 0.97 | 0.933 | 0.23 | 7.201 | 44.67 | −9.20 | −138.90 | −307.05 | yes |
| −1.0 | 16.750 | 0.24 | 0.455 | 0.23 | 7.124 | 44.20 | −10.35 | −141.05 | −310.24 | yes |
| 0.0 | 16.919 | 0.00 | 0.000 | 0.23 | 7.044 | 43.70 | −11.59 | −143.39 | −313.71 | yes |
| 1.0 | 17.088 | 0.23 | −0.427 | 0.23 | 6.974 | 43.26 | −12.62 | −145.31 | −316.54 | yes |
| 2.0 | 17.258 | 0.89 | −0.834 | 0.23 | 6.899 | 42.80 | −13.83 | −147.59 | −319.93 | yes |
| 3.5 | 17.511 | 2.67 | −1.402 | 0.22 | 6.793 | 42.14 | −15.53 | −150.80 | −324.69 | yes |
| 5.0 | 17.765 | 5.31 | −1.923 | 0.22 | 6.690 | 41.50 | −17.24 | −154.06 | −329.51 | yes |
| 7.0 | 18.103 | 10.04 | −2.544 | 0.13i | 6.557 | 40.68 | −19.60 | −158.55 | −336.17 | no |
| 9.5 | 18.526 | 17.67 | −3.216 | 0.16 | 6.411 | 39.77 | −22.25 | −163.62 | −343.72 | no |

Modes that are imaginary or under 0.1 THz are left out of the sums, and take their entropy with them. So the fit uses the longest run of volumes round the static one in which a real lowest mode keeps a third of its frequency, the share that is left out changes by under 0.05%, the cell relaxed, and the results lie on smooth curves.

The static energy is fitted by a third-order Birch–Murnaghan curve, which gives the calculated pressures within 0.01 GPa, and the phonons' free energy by a parabola, which misses it at 300 K by at most 0.073 meV per atom. Their sum F is least at the equilibrium volume. There B = V·∂²F/∂V², α = (∂s/∂V)/B with s the entropy, and Cp = Cv + T·V·B·α².

| T (K) | Volume (Å³/atom) | B (GPa) | α volume (10⁻⁶/K) | The same to first order | Cp (J/(K mol of atoms)) |
| --- | --- | --- | --- | --- | --- |
| 0 | 17.0910 | 43.1 | 0.0 | 0.0 | 0.000 |
| 50 | 17.0989 | 42.9 | 24.8 | 27.2 | 7.840 |
| 75 | 17.1125 | 42.7 | 39.0 | 41.3 | 12.127 |
| 100 | 17.1316 | 42.3 | 49.2 | 51.2 | 15.203 |
| 125 | 17.1546 | 42.0 | 56.7 | 58.2 | 17.401 |
| 150 | 17.1801 | 41.7 | 62.2 | 63.2 | 19.000 |
| 200 | 17.2369 | 40.9 | 69.9 | 69.5 | 21.090 |
| 250 | 17.2999 | 40.2 | 75.0 | 73.1 | 22.357 |
| 300 | 17.3664 | 39.4 | 78.8 | 75.2 | 23.205 |
| 350 | 17.4365 | 38.6 | 81.9 | 76.6 | 23.830 |
| 400 | 17.5091 | 37.8 | 84.7 | 77.6 | 24.333 |
| 450 | 17.5846 | 37.0 | 87.3 | 78.3 | 24.767 |
| 500 | 17.6626 | 36.2 | 89.8 | 78.8 | 25.161 |

By 600 K the least free energy has left the volumes in the fit, and no value is given.

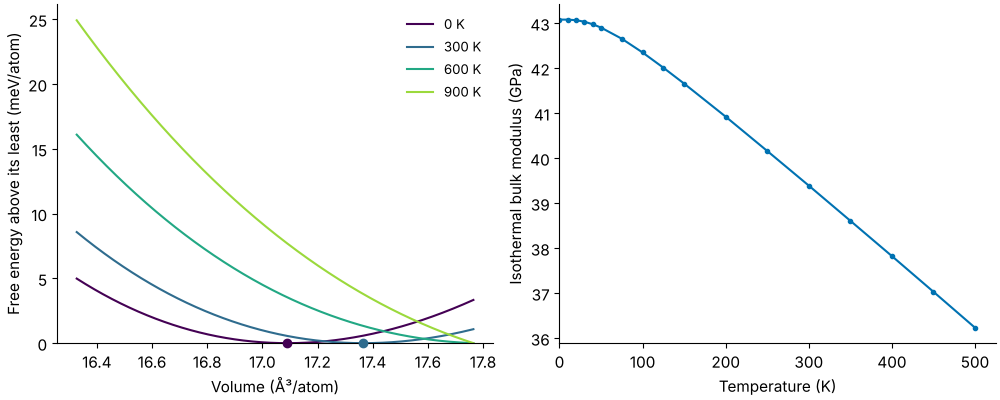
The fitted quasi-harmonic free energy of S1 against volume, each curve measured from its own lowest value, with a dot on each minimum that lies inside the range (left). The bulk modulus is the curvature at the minimum (right).

### Error bars

The first-order calculation was repeated with a supercell of 1020 atoms, a mesh of 8×6×2 and strains of ±1.0%. Its lowest mode is 0.34 THz. At 300 K the two runs give the following.

| Run | α along a (10⁻⁶/K) | along b | along c | α volume | γ = αBV/Cv | Static B (GPa) | Cp (J/(K mol of atoms)) | Entropy (J/(K mol of atoms)) |
| --- | --- | --- | --- | --- | --- | --- | --- | --- |
| Main | 28.23 | 28.50 | 19.25 | 75.24 | 1.52 | 44.12 | 23.14 | 33.52 |
| Repeated | 30.83 | 27.77 | 16.37 | 72.85 | 1.47 | 44.12 | 23.11 | 33.52 |

The fit over volume was repeated without an outer volume.

| Fit | B (GPa) | α volume (10⁻⁶/K) |
| --- | --- | --- |
| All volumes | 39.39 | 78.76 |
| Without the smallest | 39.55 | 78.34 |
| Without the largest | 39.51 | 78.42 |

The potential was tested against r²SCAN+rVV10 in a cell of 60 atoms of S1, at rest and with every atom moved at random by about 0.06 Å along each axis, one way and then the opposite way. The part of the forces that changes sign is harmonic, and the part that keeps its sign is anharmonic.

| Part | DFT's rms force (eV/Å) | The potential's over DFT's, by least squares | Rms miss |
| --- | --- | --- | --- |
| Harmonic | 1.6900 | 1.00 | 1% |
| Anharmonic | 0.6349 | 0.98 | 3% |

Scaling each set of constants to match DFT gives a further row. The expansion goes as the cubic constants over the square of the harmonic ones, γ as their plain ratio, B as the harmonic ones, and the entropy as −1.5R times their logarithm.

| Value | Source | Arithmetic | Change |
| --- | --- | --- | --- |
| Volume expansion, first order (10⁻⁶/K) | supercell, mesh and strain | 72.85 − 75.24 | −2.39 |
| Volume expansion, first order (10⁻⁶/K) | the two theories | 78.76 − 75.24 | 3.52 |
| Volume expansion, first order (10⁻⁶/K) | the overall force ratio to DFT | 75.24 × (1.00²/0.98 − 1) | 1.54 |
| Volume expansion, quasi-harmonic over volume (10⁻⁶/K) | the two theories | 75.24 − 78.76 | −3.52 |
| Volume expansion, quasi-harmonic over volume (10⁻⁶/K) | the fit's range | 78.34 − 78.76 | −0.42 |
| Volume expansion, quasi-harmonic over volume (10⁻⁶/K) | the overall force ratio to DFT | 78.76 × (1.00²/0.98 − 1) | 1.61 |
| Grüneisen parameter, αBV/Cv | supercell, mesh and strain | 1.47 − 1.52 | −0.05 |
| Grüneisen parameter, αBV/Cv | the two theories | 3.52 × 0.0201, which is BV/Cv in 10⁶ K | 0.07 |
| Grüneisen parameter, αBV/Cv | the overall force ratio to DFT | 1.52 × (1.00/0.98 − 1) | 0.03 |
| Cp (J/(K mol of atoms)) | supercell, mesh and strain | 23.11 − 23.14 | −0.03 |
| Cp (J/(K mol of atoms)) | the expansion's bar | 2 × 4.52/75.24 × 0.82, which is Cp − Cv | 0.10 |
| Vibrational entropy (J/(K mol of atoms)) | supercell, mesh and strain | 33.52 − 33.52 | 0.00 |
| Vibrational entropy (J/(K mol of atoms)) | the overall force ratio to DFT | 1.5R × ln 1.00 | 0.00 |
| Static bulk modulus (GPa) | supercell, mesh and strain | 44.12 − 44.12 | 0.00 |
| Static bulk modulus (GPa) | the overall force ratio to DFT | 44.12 × (1/1.00 − 1) | 0.00 |
| Bulk modulus, quasi-harmonic over volume (GPa) | the fit's range | 39.55 − 39.39 | 0.16 |
| Bulk modulus, quasi-harmonic over volume (GPa) | the overall force ratio to DFT | 39.39 × (1/1.00 − 1) | 0.00 |

A value's bar is the root of the sum of the squares of its changes, and at least one in the last place that is printed.

## The polymorph's values

| At 300 K | Value | Error bar | The bar covers |
| --- | --- | --- | --- |
| Volume expansion, first order (10⁻⁶/K) | 75.2 | ±4.5 | supercell, mesh and strain; the two theories; the overall force ratio to DFT |
| Volume expansion, quasi-harmonic over volume (10⁻⁶/K) | 78.8 | ±3.9 | the two theories; the fit's range; the overall force ratio to DFT |
| Grüneisen parameter, αBV/Cv | 1.52 | ±0.09 | supercell, mesh and strain; the two theories; the overall force ratio to DFT |
| Cp (J/(K mol of atoms)) | 23.14 | ±0.10 | supercell, mesh and strain; the expansion's bar |
| Vibrational entropy (J/(K mol of atoms)) | 33.52 | ±0.01 | supercell, mesh and strain; the overall force ratio to DFT |
| Static bulk modulus (GPa) | 44.1 | ±0.1 | supercell, mesh and strain; the overall force ratio to DFT |
| Bulk modulus, quasi-harmonic over volume (GPa) | 39.4 | ±0.2 | the fit's range; the overall force ratio to DFT |
| Cp (J/(g K)) | 0.490 | ±0.002 | supercell, mesh and strain; the expansion's bar |
| Debye temperature of the hot limit, from the mean square frequency (K) | 742 | not calculated | nothing |

The linear expansion of S1 at 300 K, to first order and in 10⁻⁶/K, is:

| Run | Along a | Along b | Along c | Least principal value | Middle | Greatest |
| --- | --- | --- | --- | --- | --- | --- |
| Main | 28.2 | 28.5 | 19.2 | 15.2 | 26.3 | 33.7 |
| Repeated with other settings | 30.8 | 27.8 | 16.4 | 14.1 | 23.2 | 35.6 |

As a test, six supercells were drawn from the harmonic phonons' own distribution of displacements, with zero-point motion. This is the rms force that the harmonic constants miss in them, as a share of the whole, at the first of 100, 300 and 600 K where it passes 40%. The test's supercell is smaller than the phonons', and has harmonic constants of its own. A large share need not shift an element's mean frequency much.

| T (K) | All atoms of S1 | Li | C | Na | Cu | Ga | In |
| --- | --- | --- | --- | --- | --- | --- | --- |
| 100 | 48% | 30% | 49% | 25% | 29% | 30% | 24% |

No bar covers anharmonicity beyond the quasi-harmonic level or the functional's error. The test against DFT enters only as overall ratios of the forces in a fixed cell, and strains nothing, so the potential's error can be far over these bars, most of all in the bulk modulus. In S1 48% of the rms force at 100 K isn't harmonic, so its values at that temperature and above are rough. No separate long-range electric term is added to the phonons, so the splitting of longitudinal from transverse optical modes is missing at Γ and rough near it. Values above room temperature assume that the phase survives. The electrons' heat capacity is left out.
